# The vibrations of Ca5Mg4H14S2

The nominal charges in Ca5Mg4H14S2 are Ca +2, Mg +2, H -1 and S -2. These are the harmonic vibrations of its low states, in a learned interatomic potential.

## S1, at 0.0 meV/atom

Harmonic phonons, in a supercell of 100 atoms: the mean frequency is 19.01 THz and the highest 50.86 THz.
At the few wave vectors tested for instability, no mode lies below 0.3i THz.
The zero-point energy is 118.0 meV/atom. The vibrational free energy is 98.1 meV/atom at 300 K and -57.5 at 900 K, with entropies of 1.68 and 4.10 k per atom.

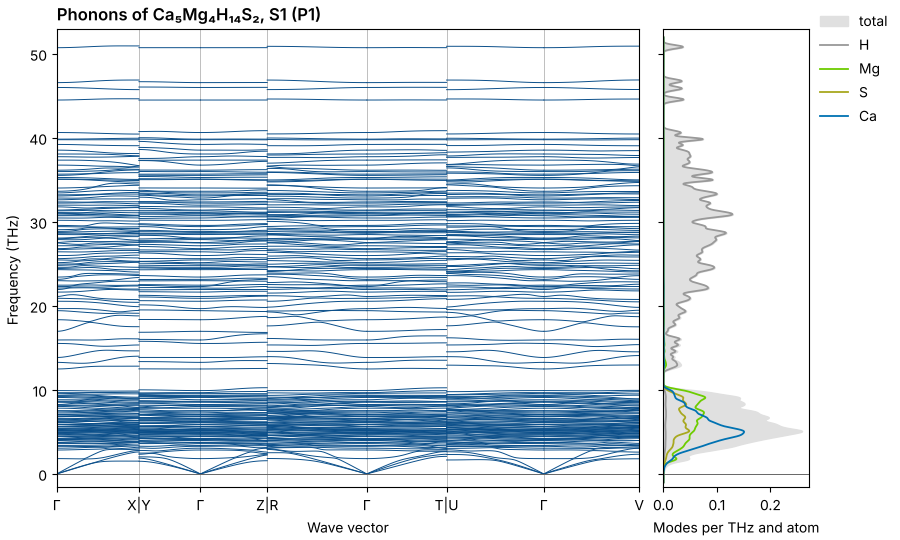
The phonon dispersion of S1, the lowest state, and its density of states by element, from finite displacements in a supercell of 800 atoms in the learned potential, with no splitting of longitudinal and transverse optical modes at Γ. No branch is imaginary by more than 0.1i THz. The top tenth of the frequency range, which ends near 51.0 THz, is 99% H by kinetic energy, and the lowest 15% of the modes are 57% Ca and 28% Mg.

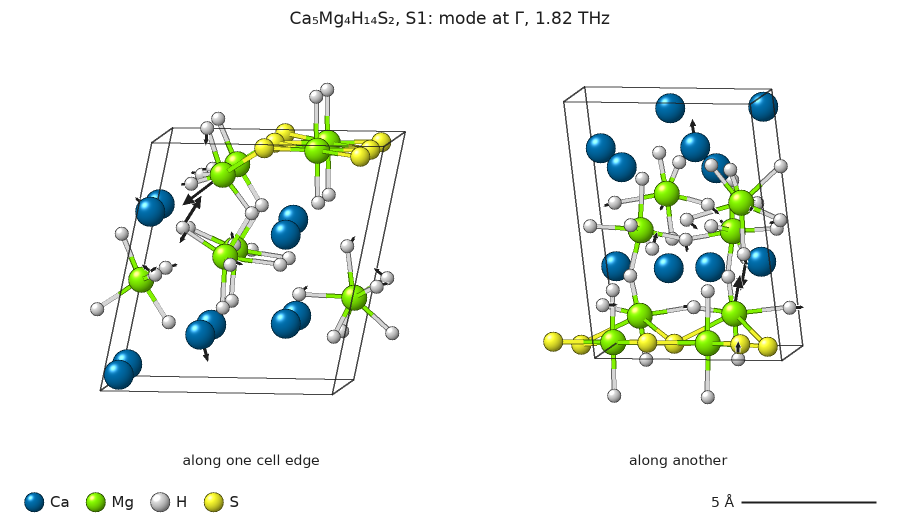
The lowest optical mode at Γ, in S1: 1.82 THz (61 cm⁻¹). By kinetic energy it is 73% Mg and 22% Ca. The arrows give the atoms' displacements, much enlarged and seen along two edges of the cell. Those under 15% of the largest are left out.

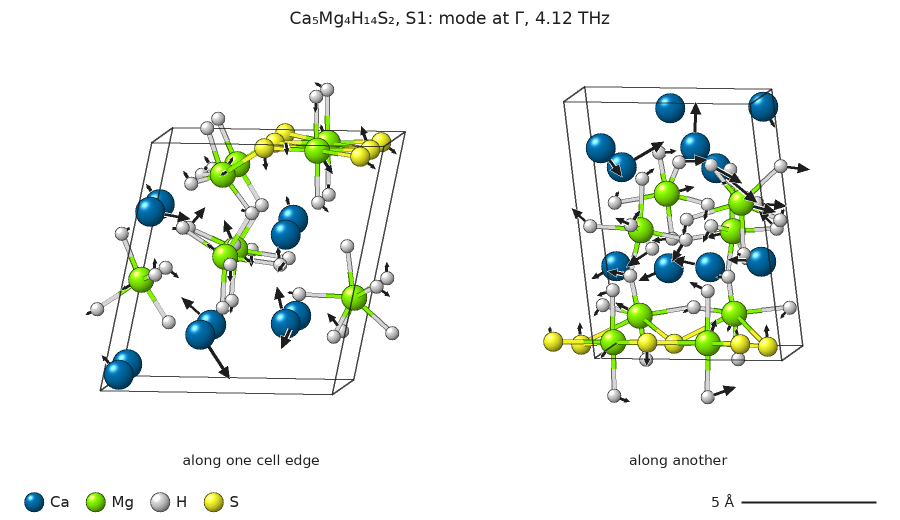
The mode at Γ in which Ca carries most of the motion, in S1: 4.12 THz (137 cm⁻¹). By kinetic energy it is 78% Ca and 16% Mg. The arrows give the atoms' displacements, much enlarged and seen along two edges of the cell. Those under 15% of the largest are left out.

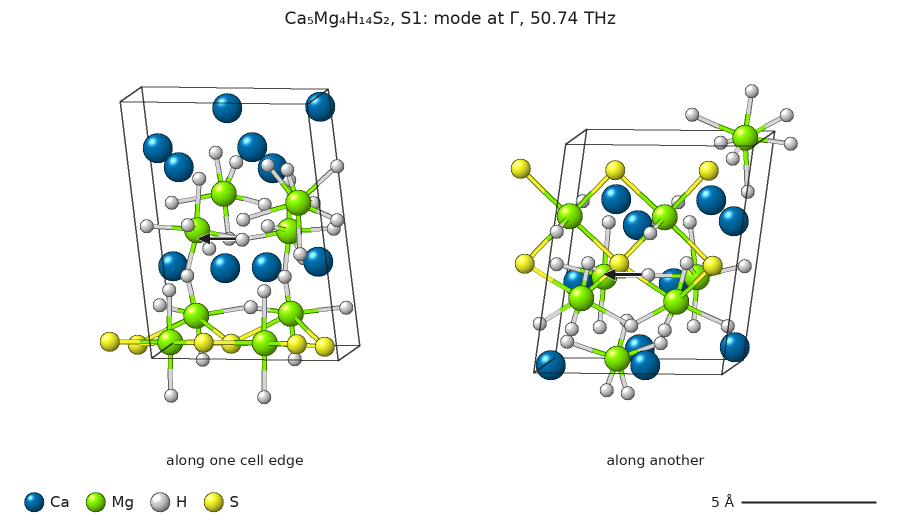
The highest mode at Γ, in S1: 50.74 THz (1692 cm⁻¹). By kinetic energy it is 99% H. The arrows give the atoms' displacements, much enlarged and seen along two edges of the cell. Those under 15% of the largest are left out.

## S25, at +6.5 meV/atom

Harmonic phonons, in a supercell of 100 atoms: the mean frequency is 19.07 THz and the highest 48.19 THz.
At the few wave vectors tested for instability, no mode lies below 0.3i THz.
The zero-point energy is 118.3 meV/atom. The vibrational free energy is 99.1 meV/atom at 300 K and -54.1 at 900 K, with entropies of 1.64 and 4.05 k per atom.

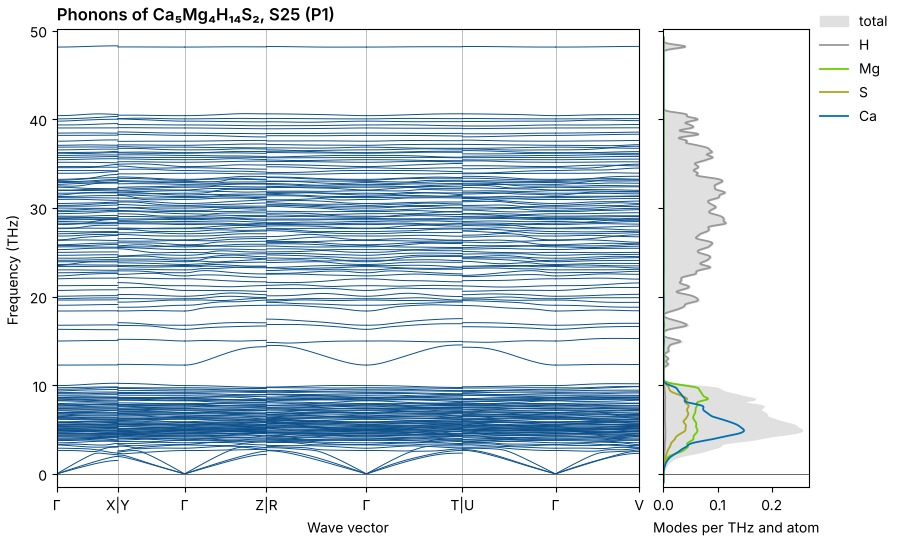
The phonon dispersion of S25, at +6.5 meV/atom, and its density of states by element, from finite displacements in a supercell of 800 atoms in the learned potential, with no splitting of longitudinal and transverse optical modes at Γ. No branch is imaginary by more than 0.1i THz. The top tenth of the frequency range, which ends near 48.3 THz, is 99% H by kinetic energy, and the lowest 15% of the modes are 52% Ca and 32% Mg.

## S152, at +13.3 meV/atom

Harmonic phonons, in a supercell of 200 atoms: the mean frequency is 18.40 THz and the highest 56.20 THz.
This small supercell only interpolates most wave vectors, so imaginary modes in it are weak evidence of instability. They came out at q = (0.5, 0, 0.5), 1.59i THz (its cell is too large to follow); q = (0.5, 0, 0), 1.58i THz (its cell is too large to follow); q = (0.5, 0.5, 0), 1.05i THz (its cell is too large to follow); q = (0.5, 0.5, 0.5), 1.04i THz (its cell is too large to follow).
On the mesh, 0.1% of the modes came out below 0.3i THz. Imaginary modes count as real in what follows.
The zero-point energy is 114.2 meV/atom. The vibrational free energy is 93.7 meV/atom at 300 K and -67.8 at 900 K, with entropies of 1.75 and 4.23 k per atom.

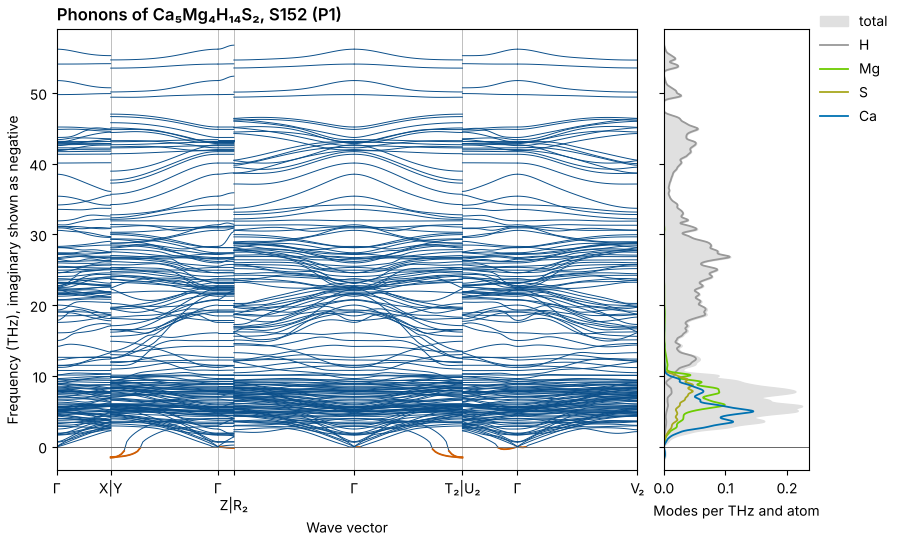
The phonon dispersion of S152, at +13.3 meV/atom, and its density of states by element, from finite displacements in a supercell of 1600 atoms in the learned potential, with no splitting of longitudinal and transverse optical modes at Γ. Branches fall to 1.59i THz, and 0.1% of all modes lie below 0.3i THz, so it is dynamically unstable. The top tenth of the frequency range, which ends near 56.6 THz, is 99% H by kinetic energy.

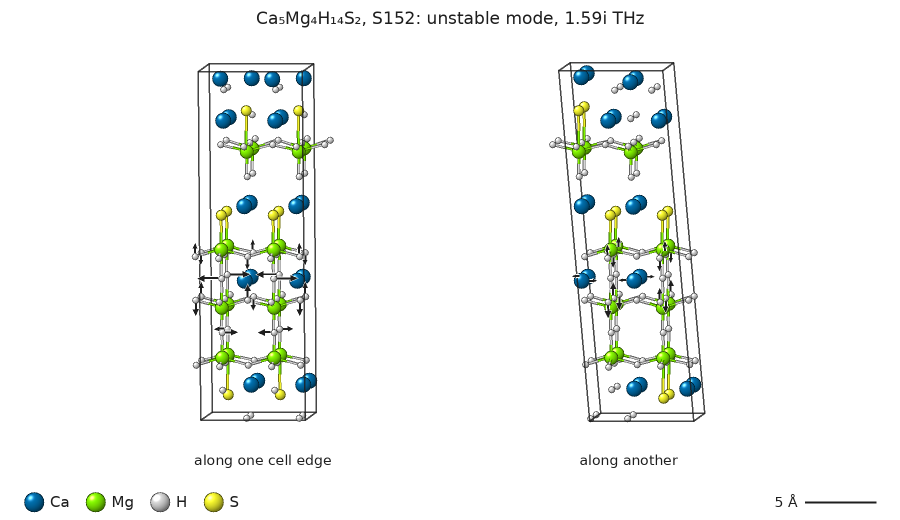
The softest mode of S152 among the wave vectors that the supercell holds, 1.59i THz at q = (0.5, 0, 0) in the primitive cell's axes, which is 74% Ca and 23% H by kinetic energy. Moved along it and relaxed, the structure gained nothing. The arrows give the atoms' displacements, much enlarged and seen along two edges of the cell. Those under 15% of the largest are left out.
